# Piezoelectricity, polarisation and second harmonics: LiErAlPbBr9, polymorph F1

The nominal charges in LiErAlPbBr9 are Li +1, Er +3, Al +3, Pb +2 and Br -1.

The state of this polymorph that was run is F1-1.

## Strained cells

The point group 1 has no inversion centre, so a strain can polarise the crystal. The relaxed cell was strained in each of the six ways, in both senses, with the atoms held at their fractional places. Each cell gave its polarisation as a Berry phase, its stress and its forces, in r²SCAN+rVV10 in our DFT code, on a mesh of 4×4×2 k-points. Shears are engineering strains, and a positive stress is a tension. The phases are along the cell's three vectors, in cycles, and only their changes mean anything. For each cell our DFT code printed the axis, the mesh, and the electronic, ionic and total phases, and returned the stress in GPa, as xx, yy, zz, yz, xz and xy, and the forces in eV/Å:

```
strain xx +1%
b1 4×4×2 -0.43940139 92.42719722 91.98779583
b2 4×4×2 -0.18144166 85.14203611 84.96059445
b3 4×4×2 0.62455619 98.41015425 99.03471043
stress 0.6325 0.2743 0.2511 0.0065 -0.0474 -0.0947
Li1 0.00025 0.00073 -0.00167
Li2 0.00171 0.00061 -0.00045
Al1 -0.04199 0.06081 -0.01356
Al2 0.03426 -0.04884 0.00859
Br1 0.01291 0.03370 -0.00052
Br2 0.07560 0.02291 -0.06461
Br3 -0.12758 0.09360 -0.00252
Br4 -0.02911 -0.02439 -0.02079
Br5 -0.02100 -0.02271 -0.06095
Br6 0.04264 -0.05422 -0.01812
Br7 -0.02826 -0.04031 0.00104
Br8 -0.04290 0.04043 0.04548
Br9 -0.06181 0.06457 0.02205
Br10 -0.01647 -0.01564 -0.03099
Br11 0.06524 -0.04484 -0.04364
Br12 0.02312 -0.04898 -0.00787
Br13 0.14116 -0.09728 -0.00059
Br14 0.03524 0.02708 0.01193
Br15 0.02995 0.01824 0.03141
Br16 0.01123 0.02062 0.06695
Br17 -0.01452 0.04139 0.01247
Br18 -0.08212 -0.02201 0.06609
Er1 0.00086 -0.00950 0.01417
Er2 -0.00416 0.01916 -0.03541
Pb1 0.01018 0.00185 0.03499
Pb2 -0.01442 -0.01700 -0.01343

strain xx -1%
b1 4×4×2 -0.44038530 92.42719722 91.98681192
b2 4×4×2 -0.18177052 85.14203611 84.96026559
b3 4×4×2 0.62472146 98.41015425 99.03487570
stress -0.6687 -0.2896 -0.2661 -0.0088 0.0560 0.1099
Li1 0.00134 0.00051 -0.00070
Li2 -0.00167 0.00064 0.00207
Al1 0.04494 -0.06944 0.01915
Al2 -0.03715 0.05524 -0.01137
Br1 -0.01125 -0.03649 -0.00076
Br2 -0.07590 -0.02357 0.06815
Br3 0.13288 -0.09814 0.00256
Br4 0.02981 0.02226 0.02276
Br5 0.01826 0.02548 0.06073
Br6 -0.04718 0.05667 0.02041
Br7 0.02762 0.04066 0.00187
Br8 0.04687 -0.04520 -0.04512
Br9 0.06605 -0.07004 -0.02377
Br10 0.01577 0.01761 0.03116
Br11 -0.06950 0.05067 0.04715
Br12 -0.02953 0.04660 0.00994
Br13 -0.14511 0.10318 -0.00017
Br14 -0.03531 -0.02608 -0.01072
Br15 -0.03009 -0.02094 -0.03051
Br16 -0.00925 -0.02324 -0.06736
Br17 0.01867 -0.03838 -0.01543
Br18 0.08286 0.02432 -0.06996
Er1 -0.00063 0.01184 -0.02014
Er2 0.00384 -0.02136 0.03568
Pb1 -0.01329 -0.00380 -0.03629
Pb2 0.01693 0.02099 0.01071

strain yy +1%
b1 4×4×2 -0.43956223 92.42719722 91.98763499
b2 4×4×2 -0.18153563 85.14203611 84.96050048
b3 4×4×2 0.62433734 98.41015425 99.03449159
stress 0.2743 0.6685 0.1630 -0.0483 -0.0420 0.0719
Li1 -0.00134 -0.01296 0.00212
Li2 0.00238 0.01389 -0.00494
Al1 -0.08508 -0.06464 -0.00949
Al2 0.08862 0.07387 0.01692
Br1 0.03122 0.08458 -0.01971
Br2 0.01382 0.02635 -0.00737
Br3 -0.05063 0.11806 -0.00985
Br4 -0.03328 -0.07277 0.00165
Br5 -0.00035 -0.02192 -0.01568
Br6 0.00059 -0.11347 0.00912
Br7 -0.04244 -0.11785 0.02195
Br8 -0.02856 0.03749 0.02215
Br9 -0.00174 0.12154 -0.00866
Br10 -0.00488 -0.03714 -0.01359
Br11 0.02441 -0.02540 -0.01941
Br12 -0.02997 -0.19916 -0.01448
Br13 0.06257 -0.10940 0.00737
Br14 0.04324 0.10729 -0.01143
Br15 0.00801 0.03501 0.01209
Br16 -0.00202 0.01192 0.01354
Br17 0.02749 0.18796 0.01686
Br18 -0.01475 -0.02636 0.00644
Er1 0.00722 0.02543 -0.01208
Er2 0.00760 -0.02598 0.01816
Pb1 -0.01443 -0.04633 0.03429
Pb2 -0.00769 0.02998 -0.03593

strain yy -1%
b1 4×4×2 -0.44021521 92.42719722 91.98698201
b2 4×4×2 -0.18167338 85.14203611 84.96036274
b3 4×4×2 0.62494315 98.41015425 99.03509740
stress -0.2897 -0.7196 -0.1700 0.0558 0.0476 -0.0887
Li1 0.00340 0.01528 -0.00492
Li2 -0.00297 -0.01384 0.00716
Al1 0.09051 0.07802 0.01389
Al2 -0.09475 -0.08898 -0.01922
Br1 -0.03332 -0.09181 0.02188
Br2 -0.01168 -0.02627 0.00648
Br3 0.04939 -0.12018 0.01067
Br4 0.03602 0.07606 -0.00335
Br5 -0.00131 0.02283 0.01314
Br6 0.00278 0.11907 -0.01206
Br7 0.04687 0.12530 -0.02242
Br8 0.02868 -0.03947 -0.01942
Br9 -0.00286 -0.12970 0.01217
Br10 0.00528 0.04138 0.01207
Br11 -0.02326 0.02718 0.02052
Br12 0.03363 0.21285 0.01695
Br13 -0.06042 0.11175 -0.00888
Br14 -0.04639 -0.11490 0.01730
Br15 -0.00911 -0.03967 -0.00979
Br16 0.00290 -0.01170 -0.01156
Br17 -0.03218 -0.20130 -0.01973
Br18 0.01284 0.02816 -0.00569
Er1 -0.00847 -0.02505 0.00766
Er2 -0.00809 0.02688 -0.02090
Pb1 0.01598 0.04855 -0.03706
Pb2 0.00651 -0.03043 0.03512

strain zz +1%
b1 4×4×2 -0.44055207 92.42719722 91.98664515
b2 4×4×2 -0.18146954 85.14203611 84.96056657
b3 4×4×2 0.62467672 98.41015425 99.03483097
stress 0.2514 0.1632 0.7144 0.0123 0.0847 0.0294
Li1 0.00315 -0.00048 0.02347
Li2 -0.00196 0.00103 -0.01849
Al1 0.12248 0.01394 0.03096
Al2 -0.12803 -0.02855 -0.03976
Br1 0.00934 0.03195 0.00392
Br2 0.07046 0.04151 -0.11262
Br3 -0.00908 0.00686 -0.00520
Br4 -0.04904 -0.04412 -0.08548
Br5 -0.05160 -0.02244 -0.16375
Br6 0.01394 -0.02823 -0.00376
Br7 -0.01036 -0.02967 -0.01577
Br8 0.01180 0.02641 0.10272
Br9 -0.01088 0.02230 0.00402
Br10 -0.03447 -0.01556 -0.09852
Br11 -0.01019 -0.01874 -0.11752
Br12 -0.00115 -0.01855 -0.00298
Br13 0.01052 -0.00490 0.00477
Br14 0.03864 0.03563 0.05746
Br15 0.04291 0.01152 0.13058
Br16 0.05663 0.02462 0.18243
Br17 0.00044 0.02444 0.00513
Br18 -0.07565 -0.03712 0.10218
Er1 -0.00742 0.00662 -0.04052
Er2 -0.00429 -0.00570 0.03951
Pb1 0.01126 -0.01506 0.10867
Pb2 0.00253 0.02229 -0.09142

strain zz -1%
b1 4×4×2 -0.43923142 92.42719722 91.98796580
b2 4×4×2 -0.18173343 85.14203611 84.96030268
b3 4×4×2 0.62458366 98.41015425 99.03473790
stress -0.2660 -0.1699 -0.7710 -0.0171 -0.1029 -0.0339
Li1 -0.00300 0.00168 -0.02808
Li2 0.00289 0.00023 0.02126
Al1 -0.13552 -0.01763 -0.03345
Al2 0.14123 0.03105 0.04487
Br1 -0.00944 -0.03497 -0.00643
Br2 -0.07289 -0.04442 0.11634
Br3 0.00721 -0.00444 0.00535
Br4 0.05473 0.04469 0.09652
Br5 0.05617 0.02384 0.17186
Br6 -0.01363 0.02782 0.00428
Br7 0.01094 0.02987 0.02156
Br8 -0.01734 -0.02886 -0.10845
Br9 0.00966 -0.02390 -0.00322
Br10 0.03912 0.01848 0.10626
Br11 0.01715 0.02090 0.12826
Br12 -0.00106 0.01504 0.00329
Br13 -0.00701 0.00334 -0.00584
Br14 -0.04143 -0.03614 -0.06376
Br15 -0.04923 -0.01427 -0.14032
Br16 -0.06267 -0.02624 -0.19166
Br17 0.00025 -0.02085 -0.00675
Br18 0.07850 0.04155 -0.10527
Er1 0.00925 -0.00524 0.03729
Er2 0.00235 0.00415 -0.04292
Pb1 -0.01600 0.01429 -0.11606
Pb2 -0.00021 -0.01997 0.09509

strain yz +2%
b1 4×4×2 -0.44063983 92.42719722 91.98655738
b2 4×4×2 -0.18178560 85.14203611 84.96025052
b3 4×4×2 0.62448164 98.41015425 99.03463589
stress 0.0112 -0.1087 0.0197 0.3144 0.0614 -0.0973
Li1 0.00117 0.01494 -0.00924
Li2 -0.00253 -0.01385 0.00429
Al1 -0.02044 -0.02370 0.04717
Al2 0.01969 0.03458 -0.06686
Br1 -0.01569 -0.04075 0.05810
Br2 -0.03623 -0.01675 0.07068
Br3 -0.00325 -0.02405 0.02186
Br4 -0.00708 0.01079 -0.06499
Br5 -0.00389 -0.03578 -0.04673
Br6 0.04058 0.02775 -0.05500
Br7 0.01890 0.04519 -0.05621
Br8 -0.01080 0.04046 0.05634
Br9 -0.04447 -0.02523 0.05010
Br10 -0.01635 -0.00880 -0.03056
Br11 0.02072 -0.04308 -0.03433
Br12 0.00400 -0.03254 -0.04202
Br13 0.00335 0.01852 -0.02028
Br14 -0.01071 -0.05194 0.05369
Br15 0.01396 0.02069 0.02526
Br16 0.00498 0.03166 0.05128
Br17 -0.00736 0.03125 0.04853
Br18 0.03371 0.01474 -0.06303
Er1 -0.00436 -0.02707 0.01115
Er2 0.00061 0.03709 -0.01942
Pb1 0.02412 0.05932 -0.01983
Pb2 -0.00262 -0.04344 0.03008

strain yz -2%
b1 4×4×2 -0.43914896 92.42719722 91.98804825
b2 4×4×2 -0.18141193 85.14203611 84.96062418
b3 4×4×2 0.62478353 98.41015425 99.03493777
stress -0.0194 0.0992 -0.0388 -0.3108 -0.0603 0.0903
Li1 -0.00012 -0.01290 0.00595
Li2 0.00250 0.01423 -0.00208
Al1 0.01587 0.02232 -0.04244
Al2 -0.01502 -0.03462 0.06437
Br1 0.01333 0.03428 -0.05977
Br2 0.03562 0.01530 -0.07068
Br3 -0.00104 0.02627 -0.02169
Br4 0.01076 -0.00852 0.06766
Br5 0.00240 0.03791 0.04222
Br6 -0.03823 -0.02564 0.05372
Br7 -0.01662 -0.04310 0.05957
Br8 0.01032 -0.04092 -0.05408
Br9 0.04196 0.02103 -0.04906
Br10 0.01828 0.00986 0.03139
Br11 -0.01932 0.04348 0.03723
Br12 -0.00498 0.02791 0.04215
Br13 0.00212 -0.01963 0.01920
Br14 0.00773 0.04817 -0.05234
Br15 -0.01508 -0.02173 -0.02475
Br16 -0.00414 -0.03315 -0.04761
Br17 0.00642 -0.02613 -0.04966
Br18 -0.03271 -0.01112 0.06369
Er1 0.00421 0.02795 -0.01558
Er2 -0.00220 -0.03657 0.01591
Pb1 -0.02071 -0.05562 0.01733
Pb2 -0.00134 0.04093 -0.03065

strain xz +2%
b1 4×4×2 -0.44025956 92.42719722 91.98693766
b2 4×4×2 -0.18156890 85.14203611 84.96046721
b3 4×4×2 0.62387321 98.41015425 99.03402745
stress -0.1197 -0.0941 0.1653 0.0588 0.4972 0.0143
Li1 -0.00367 0.00757 0.01155
Li2 -0.00079 -0.00716 -0.01473
Al1 -0.05809 -0.03181 0.24350
Al2 0.04208 0.02766 -0.24276
Br1 0.00886 -0.01918 0.01065
Br2 -0.15090 -0.03760 0.15761
Br3 -0.01519 -0.00012 -0.02871
Br4 -0.04915 -0.02000 -0.09198
Br5 -0.10911 -0.00248 -0.11025
Br6 -0.03240 0.04194 0.02793
Br7 -0.00178 0.02024 -0.01391
Br8 0.08568 -0.01490 0.03053
Br9 0.04439 -0.05300 -0.02652
Br10 -0.05608 -0.01224 -0.06943
Br11 -0.08601 0.01665 -0.03296
Br12 -0.03289 0.00096 -0.00339
Br13 0.00759 0.00141 0.02969
Br14 0.02982 -0.00848 0.07216
Br15 0.05475 0.01224 0.09323
Br16 0.11932 0.00458 0.11444
Br17 0.03829 -0.00277 -0.00144
Br18 0.15942 0.04009 -0.16246
Er1 0.03417 -0.00452 -0.04087
Er2 -0.06739 0.01953 0.03747
Pb1 0.04518 0.02041 0.04483
Pb2 -0.00616 0.00098 -0.03419

strain xz -2%
b1 4×4×2 -0.43943933 92.42719722 91.98775789
b2 4×4×2 -0.18168674 85.14203611 84.96034937
b3 4×4×2 0.62542473 98.41015425 99.03557898
stress 0.0868 0.0848 -0.2094 -0.0630 -0.5045 -0.0140
Li1 0.00359 -0.00635 -0.01586
Li2 0.00193 0.00835 0.01801
Al1 0.03334 0.02428 -0.23838
Al2 -0.01759 -0.02116 0.24175
Br1 -0.00922 0.01419 -0.01290
Br2 0.13873 0.03183 -0.14341
Br3 0.01359 0.00300 0.02896
Br4 0.05342 0.02103 0.10114
Br5 0.11422 0.00568 0.12321
Br6 0.03146 -0.04047 -0.02753
Br7 0.00277 -0.01887 0.01961
Br8 -0.08952 0.01181 -0.03533
Br9 -0.04114 0.04797 0.02582
Br10 0.06072 0.01607 0.07762
Br11 0.08974 -0.01270 0.04253
Br12 0.02905 -0.00341 0.00478
Br13 -0.00437 -0.00302 -0.03093
Br14 -0.03309 0.00683 -0.07704
Br15 -0.06039 -0.01604 -0.10305
Br16 -0.12527 -0.00845 -0.12938
Br17 -0.03685 0.00558 -0.00135
Br18 -0.14622 -0.03279 0.14760
Er1 -0.03180 0.00632 0.03710
Er2 0.06477 -0.02091 -0.03733
Pb1 -0.04795 -0.02216 -0.05576
Pb2 0.00606 0.00339 0.04014

strain xy +2%
b1 4×4×2 -0.43896126 92.42719722 91.98823595
b2 4×4×2 -0.18032187 85.14203611 84.96171424
b3 4×4×2 0.62400623 98.41015425 99.03416048
stress -0.2241 0.1396 0.0570 -0.0933 0.0201 0.5334
Li1 0.00157 -0.01217 0.00287
Li2 -0.00414 0.01726 -0.00817
Al1 0.14661 -0.17577 -0.03051
Al2 -0.11444 0.17281 0.03063
Br1 0.05513 0.05492 -0.01742
Br2 0.03965 0.03396 -0.04089
Br3 0.19622 -0.12363 0.00297
Br4 -0.03677 -0.06461 -0.01077
Br5 -0.03853 0.00118 -0.00225
Br6 -0.10770 0.00186 0.04080
Br7 -0.07202 -0.09018 0.02128
Br8 0.08357 -0.06207 -0.01348
Br9 0.12592 0.00340 -0.04781
Br10 -0.02644 0.00017 -0.01355
Br11 -0.09599 0.05739 0.02028
Br12 -0.10421 -0.07565 0.00229
Br13 -0.21329 0.13809 0.00006
Br14 0.04779 0.08773 -0.00874
Br15 0.03465 0.00973 0.01633
Br16 0.03624 -0.00107 0.00053
Br17 0.08692 0.07773 -0.00553
Br18 -0.03972 -0.03462 0.04215
Er1 -0.02177 0.03872 -0.02462
Er2 0.04726 -0.03623 0.03959
Pb1 0.00916 -0.05252 0.02173
Pb2 -0.03568 0.03357 -0.01774

strain xy -2%
b1 4×4×2 -0.44089425 92.42719722 91.98630296
b2 4×4×2 -0.18293454 85.14203611 84.95910157
b3 4×4×2 0.62529496 98.41015425 99.03544920
stress 0.1853 -0.1808 -0.0694 0.0944 -0.0084 -0.5283
Li1 0.00105 0.01497 -0.00583
Li2 0.00300 -0.01754 0.01040
Al1 -0.13037 0.16518 0.03518
Al2 0.09824 -0.16532 -0.03333
Br1 -0.05689 -0.06528 0.01903
Br2 -0.03946 -0.03493 0.04183
Br3 -0.18348 0.11058 -0.00128
Br4 0.03877 0.06726 0.01023
Br5 0.03563 0.00191 0.00181
Br6 0.10556 0.00702 -0.03984
Br7 0.07691 0.10016 -0.02093
Br8 -0.07751 0.05515 0.01262
Br9 -0.12473 -0.01625 0.04730
Br10 0.02724 0.00558 0.01321
Br11 0.08940 -0.05078 -0.01565
Br12 0.10160 0.07990 -0.00001
Br13 0.20070 -0.12378 -0.00222
Br14 -0.04997 -0.09412 0.01278
Br15 -0.03696 -0.01532 -0.01534
Br16 -0.03324 -0.00074 -0.00060
Br17 -0.08643 -0.08010 0.00257
Br18 0.03990 0.03704 -0.04286
Er1 0.01988 -0.03802 0.02011
Er2 -0.04712 0.03495 -0.04026
Pb1 -0.00815 0.05256 -0.02580
Pb2 0.03642 -0.03010 0.01689
```

A change of one cycle is a polarisation of one electron's charge times that vector over the volume. For the strain xz the phases change by -0.00082, 0.00012, -0.00155 over 4%. Multiplying by the unstrained vectors, dividing by 810.02 Å³ and by the strain, and taking 1 e/Å² as 16.022 C/m² gives -0.005, -0.001, -0.012 C/m² along x, y and z. Here and below a 3×6 matrix has the polarisation along x, y and z as rows and the strains xx, yy, zz, yz, xz and xy as columns. With the atoms held, and averaged over the symmetry, the piezoelectric tensor e in C/m² is:

```
 0.006   0.003  -0.009  -0.006  -0.005   0.005
 0.002   0.000   0.002  -0.002  -0.001   0.009
-0.003  -0.009   0.001  -0.002  -0.012  -0.010
```

Real atoms don't stay put. The strain's forces on them, Λ, shift them by Φ⁻¹Λ, where Φ is the force constants, and the Born charges turn those shifts into a polarisation. The shifts, in Å for a strain of 1, are the following for one atom of each site, along x, y and z:

| Site | xx | yy | zz | yz | xz | xy |
| --- | --- | --- | --- | --- | --- | --- |
| Li1 | 0.32 0.22 0.27 | -0.21 -0.30 0.37 | 0.17 -1.94 0.49 | 0.02 1.11 -0.53 | 0.68 0.46 0.57 | -0.15 -0.44 -0.27 |
| Li2 | 0.28 0.05 -0.01 | 0.20 0.71 0.12 | -0.22 -1.13 -1.12 | 0.17 0.67 0.32 | 0.14 -0.52 -0.32 | 0.14 0.61 0.11 |
| Al1 | -0.01 -1.07 0.23 | 0.05 -0.55 0.26 | 0.40 -0.94 -0.32 | 0.29 0.80 -0.86 | 1.34 0.12 0.08 | -1.39 -0.03 0.03 |
| Al2 | 0.36 1.12 -0.48 | 0.11 -0.06 -0.20 | -0.49 1.08 0.65 | 0.10 -0.85 0.82 | -0.77 0.30 -0.12 | 0.56 0.08 0.14 |
| Br1 | 0.74 1.16 0.14 | -0.11 1.66 0.25 | -0.20 -1.08 0.49 | 0.40 1.03 0.95 | 1.01 -0.29 0.09 | 1.04 -0.04 0.19 |
| Br2 | 1.65 1.41 -0.38 | 0.56 0.62 0.27 | -0.21 1.00 -0.91 | 0.38 0.00 1.81 | -1.45 0.09 0.57 | 0.88 -0.12 -0.01 |
| Br3 | -1.72 0.47 -0.45 | 0.71 1.99 -0.60 | -0.09 1.48 -0.51 | -0.16 -1.24 1.72 | -0.90 0.18 -0.53 | 1.97 0.22 0.00 |
| Br4 | -2.19 -0.30 -0.05 | -0.23 -1.39 0.12 | -1.06 1.56 -1.31 | -0.35 -1.01 -0.68 | -1.87 0.47 -0.98 | 0.26 -0.63 0.00 |
| Br5 | -0.44 -0.85 -0.04 | 0.33 -0.02 0.12 | 0.28 -0.89 -1.99 | 0.33 1.11 -1.14 | 0.22 -0.24 -0.35 | -1.28 -0.01 -0.12 |
| Br6 | 0.53 -0.56 -0.39 | -0.23 -1.53 0.58 | 0.58 0.36 -0.29 | -0.26 -0.14 -0.92 | -0.72 -0.06 0.34 | -0.89 -0.06 -0.03 |
| Br7 | -0.90 -0.55 0.59 | -0.41 -1.39 0.60 | 0.29 -0.81 -1.96 | -0.35 0.47 -0.68 | -0.06 0.11 0.14 | -1.11 -0.45 -0.18 |
| Br8 | -1.43 0.43 0.24 | -0.54 0.90 -0.11 | 0.25 -0.73 2.30 | -0.42 0.28 0.26 | 0.68 0.01 -0.12 | 1.25 -0.73 0.06 |
| Br9 | -1.77 0.70 -0.05 | 0.15 2.02 -0.46 | 0.10 0.51 1.50 | -0.46 -0.38 0.68 | -0.70 -0.43 -0.71 | 2.27 -0.01 0.16 |
| Br10 | -0.31 0.10 0.65 | 0.17 -1.09 0.51 | 0.33 -1.68 -1.79 | -0.04 1.10 -0.58 | -0.35 -0.25 -0.77 | -0.84 0.13 -0.20 |
| Br11 | 0.49 -1.21 -0.09 | 0.33 -0.24 -0.05 | 0.18 2.23 -2.41 | -0.43 -1.20 -0.18 | -2.22 -0.92 0.06 | 0.16 0.80 -0.22 |
| Br12 | 2.16 0.31 -1.04 | -0.23 -2.02 -0.71 | -0.26 1.05 0.50 | 0.29 -0.91 -1.11 | -0.98 0.32 0.65 | -1.59 0.05 0.16 |
| Br13 | 2.09 -0.51 0.05 | -0.24 -2.25 0.20 | 0.12 -1.09 1.05 | 0.52 1.10 -1.72 | 1.32 0.12 0.91 | -2.75 -0.09 0.27 |
| Br14 | 1.68 -0.62 -0.99 | 0.31 1.77 -0.95 | 0.10 1.58 1.14 | 0.18 -1.33 1.08 | 0.24 -0.58 1.29 | 0.70 0.93 -0.12 |
| Br15 | 1.03 0.52 0.27 | -0.04 1.19 -0.23 | 0.13 -1.76 2.45 | 0.13 0.74 -0.20 | 1.08 0.18 0.42 | 0.72 0.10 -0.05 |
| Br16 | 0.61 1.17 -0.07 | -0.42 -0.78 0.04 | -0.01 1.15 2.10 | -0.16 -1.24 1.25 | 0.43 0.65 0.25 | 0.52 -0.38 0.29 |
| Br17 | -1.35 -0.51 1.28 | 0.22 1.51 0.55 | 0.07 -0.78 -0.32 | 0.05 0.82 1.15 | 1.71 0.07 -0.70 | 0.74 0.00 -0.16 |
| Br18 | -1.22 -1.38 0.28 | -0.29 -1.21 -0.17 | -0.48 -0.57 0.60 | 0.15 -0.11 -1.63 | 1.84 0.46 -0.76 | -1.80 0.23 0.09 |
| Er1 | -0.34 -0.33 0.63 | -0.07 0.26 -0.03 | 0.14 -0.06 0.09 | -0.32 -0.02 -0.16 | -0.14 -0.20 0.03 | 0.35 -0.10 -0.01 |
| Er2 | -0.49 0.37 -0.71 | -0.11 0.16 -0.19 | 0.16 1.09 0.28 | -0.44 -0.66 -0.08 | -1.32 -0.24 -0.08 | 1.01 -0.05 -0.14 |
| Pb1 | 0.52 1.21 0.89 | -0.20 -0.27 0.52 | 0.32 -1.65 0.56 | 0.23 1.36 -0.38 | 1.26 -0.32 -0.58 | -0.44 -0.39 -0.14 |
| Pb2 | -0.29 -1.35 -0.77 | 0.17 0.29 -0.80 | -0.58 2.00 -1.27 | 0.13 -1.47 0.82 | -0.46 0.49 0.60 | -0.35 0.36 0.13 |

They add this to e, in C/m²:

```
-0.006  -0.014  -0.001   0.005   0.013  -0.001
 0.005   0.004   0.002   0.000   0.003  -0.008
-0.021  -0.009  -0.019   0.003   0.019   0.008
```

So the whole tensor is:

```
 0.000  -0.011  -0.010  -0.001   0.008   0.004
 0.007   0.004   0.004  -0.001   0.003   0.001
-0.024  -0.018  -0.018   0.001   0.007  -0.002
```

Its largest entry has a size of 0.02 ± 0.01 C/m². Worked out again, it changes by 0.001 with the Born charges raised by the program's estimate of their error. With the field's response in HSE06 instead it is 0.02 C/m², which the error bar leaves out.

The same shifts lower the elastic constants by ΛᵀΦ⁻¹Λ/V, from a mean of 69.6 GPa for C₁₁, C₂₂ and C₃₃ with the atoms held to 23.9. At zero field, in GPa, they are:

```
30.7   8.7   8.7  -2.1  -1.2  -0.7
 8.7  17.8   7.6  -0.7  -0.4   1.5
 8.7   7.6  23.1  -1.1   1.0  -0.4
-2.1  -0.7  -1.1   6.0  -0.3  -0.7
-1.2  -0.4   1.0  -0.3   7.2  -1.2
-0.7   1.5  -0.4  -0.7  -1.2   6.1
```

The response to a stress is d = e C⁻¹, in pC/N:

```
 0.39  -0.73  -0.36   0.06   1.31   1.06
 0.22   0.08   0.05  -0.07   0.43   0.22
-0.46  -0.56  -0.47  -0.10   0.92  -0.13
```

Over all directions, the largest longitudinal coefficient, the charge on two faces for a force across them, is 0.8 ± 0.1 pC/N, along (0.88, 0.30, 0.36). Worked out again, it changes by 0.01 with every frequency raised by 0.05%, as the tests moved the first frozen mode, with its noise added in quadrature; by 0.03 with the Born charges raised by the program's estimate of their error. In quadrature those give 0.03. With the field's response in HSE06 instead it is 0.8 pC/N, which the error bar leaves out. The strained cells' mesh, cutoff and step weren't tested, and aren't in these error bars. In Kelvin's form, which doubles the shear constants, the lowest eigenvalue of the elastic constants is 8.5 GPa.

The log of the vibrations tells of the 4f electrons.

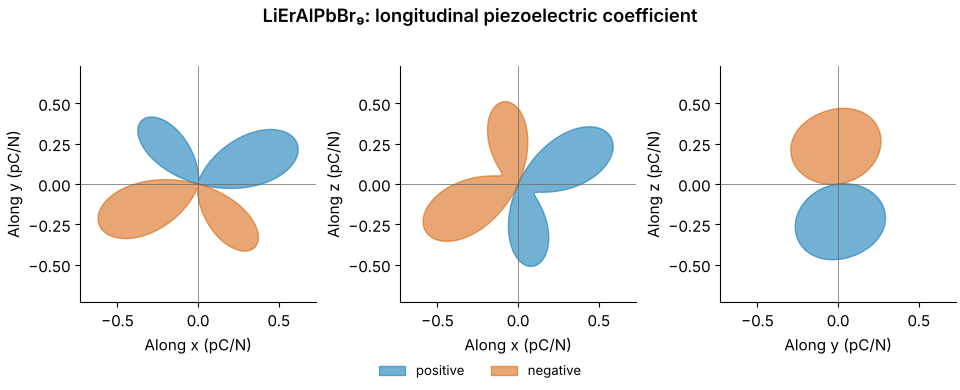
The longitudinal piezoelectric coefficient of polymorph F1 of LiErAlPbBr9 in the three Cartesian planes. The distance from the centre is its size along that direction, and the colour its sign. A plane that looks empty has almost none.

## Polarisation

The point group 1 is polar. A polarisation has a meaning only against a non-polar reference, and the nearest centrosymmetric arrangement that was found in this cell needs an atom to move by 3.75 Å, so none is given.

## Second harmonics

Third-order perturbation theory in r²SCAN gives the electrons' static second-order susceptibility, half of which is the second-harmonic tensor. In pm/V, with the harmonic's polarisation as rows and the pump's pairs xx, yy, zz, yz, xz and xy as columns, it returned the susceptibility:

```
-0.0281  -0.2716   0.1776  -0.0482   0.5308  -0.2095
-0.2095   0.6539   0.1747   0.2307  -0.0482  -0.2716
 0.5308   0.2307  -0.2175   0.1747   0.1776  -0.0482
```

Halved and averaged over the symmetry, that is:

```
-0.014  -0.136   0.089  -0.024   0.265  -0.105
-0.105   0.327   0.087   0.115  -0.024  -0.136
 0.265   0.115  -0.109   0.087   0.089  -0.024
```

The largest static second-harmonic coefficient is d₂₂ = 0.327 ± 0.011 pm/V, and the root mean square for a powder is 0.267. That error bar is the program's own bound. These are the limits at long wavelength. The indices' dispersion, which decides whether the phases can be matched, isn't included.

The error bars are numerical, and rounded up. They leave out the functional's own error, which is usually the larger, and all effects of temperature.

```
Our DFT code, r²SCAN+rVV10, the stress and forces of a strained cell: 26 atoms (P1 at rest), 4×4×2 k-points, 500 eV, 14 s (median of 12 runs) on one NVIDIA H100 GPU
```

## Limits

All values are at 0 K, for a single domain.
